# Powder patterns and thermal motion: TiRe6Si2O18, polymorph S1

DFT here is VASP in r²SCAN+rVV10.

The nominal charges in TiRe6Si2O18 are Ti +4, Re +4, Si +4 and O -2.

The phonons here are calculated in the learned interatomic potential that was used for the structure search.

A powder pattern is how a laboratory would recognise the phase. The lines' places follow from the cell by Bragg's law, λ = 2d sin θ, and their strengths from the structure factor F = Σ f·exp(−2π² g·U·g)·exp(2πi g·r), summed over the atoms. Here g is the reciprocal vector of length 1/d, r an atom's place, U its tensor of mean square displacements, and f its scattering strength. For X-rays f starts at the atomic number and falls with sin θ/λ, and for neutrons it's a fixed length, which doesn't grow with the atomic number. Both come from standard tables for neutral, natural atoms. The wavelength is set to λ = 1.5406 Å (copper Kα₁) throughout.

Polymorph S1's values are those of ordering S1 (P-31m, 27 atoms) alone. It stands for 100% of the weight at 300 K, which is its own and that of any other orderings that weren't calculated and are assigned to it. It is periodic, so disorder among the sites isn't included.

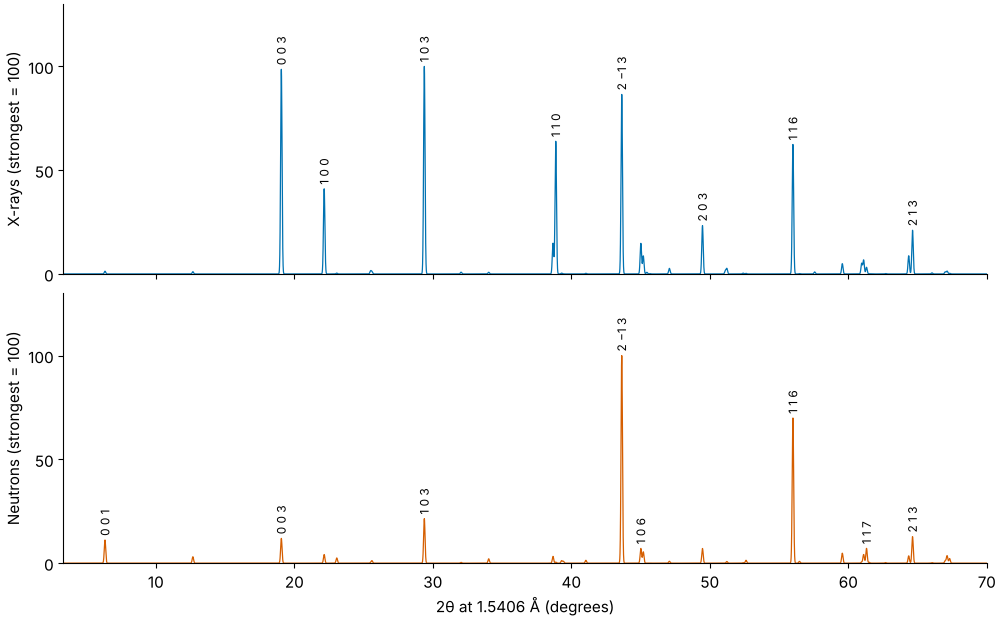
The calculated powder pattern of S1, for X-rays (top) and neutrons (bottom). Lines are given a full width of 0.12°, and some strong peaks are labelled, in the conventional cell of S1, by the reflection that adds the most at their top.

## Polymorph S1

DFT's static cell, in P-31m, has a = 4.617, b = 4.617 and c = 13.925 Å, with α = 90.0°, β = 90.0° and γ = 120.0°. The thermal strain comes from the learned potential's phonons in twelve strained cells. To first order it is the elastic compliance times Σ E·γ/V, where E is a mode's energy with its zero-point part, γ its Grüneisen tensor and V the volume. At 300 K that gives 0.27%, 0.27% and 0.23% along a, b and c. The cell then has a = 4.629, b = 4.629 and c = 13.957 Å, with α = 90.0°, β = 90.0° and γ = 120.0°, which is 0.8% larger in volume. The fractional coordinates are left as DFT's.

### Thermal motion

An atom of mass m has U = Σ E·e·e*/(m·ω²), averaged over the mesh's wave vectors and summed over the branches, where E is a mode's energy with its zero-point part and e the atom's part of its eigenvector. These come from the learned potential's harmonic phonons, on a mesh of 12×12×4. A finite mesh misses a little of the longest waves' motion. At 300 K the distinct sites have the following, in Å², with B = 8π²U for the mean.

| Element and Wyckoff letter | x | y | z | Least U | Middle | Greatest | Mean U | B |
| --- | --- | --- | --- | --- | --- | --- | --- | --- |
| O k | 0.3273 | 0.3273 | 0.0867 | 0.0024 | 0.0035 | 0.0054 | 0.0037 | 0.30 |
| O k | 0.0000 | 0.6922 | 0.7358 | 0.0022 | 0.0030 | 0.0047 | 0.0033 | 0.26 |
| O k | 0.6892 | 0.0000 | 0.4121 | 0.0022 | 0.0029 | 0.0045 | 0.0032 | 0.25 |
| Si e | 0.0000 | 0.0000 | 0.3385 | 0.0020 | 0.0022 | 0.0022 | 0.0022 | 0.17 |
| Ti a | 0.0000 | 0.0000 | 0.0000 | 0.0022 | 0.0031 | 0.0031 | 0.0028 | 0.22 |
| Re d | 0.6667 | 0.3333 | 0.5000 | 0.0014 | 0.0014 | 0.0015 | 0.0014 | 0.11 |
| Re h | 0.6667 | 0.3333 | 0.8232 | 0.0015 | 0.0015 | 0.0017 | 0.0016 | 0.12 |

| T (K) | Mean U of O | Mean U of Si | Mean U of Ti | Mean U of Re |
| --- | --- | --- | --- | --- |
| 0 | 0.0022 | 0.0013 | 0.0013 | 0.0005 |
| 100 | 0.0024 | 0.0015 | 0.0015 | 0.0007 |
| 200 | 0.0028 | 0.0017 | 0.0021 | 0.0011 |
| 300 | 0.0034 | 0.0022 | 0.0028 | 0.0015 |
| 400 | 0.0041 | 0.0026 | 0.0036 | 0.0020 |
| 600 | 0.0057 | 0.0037 | 0.0052 | 0.0029 |
| 900 | 0.0082 | 0.0053 | 0.0077 | 0.0044 |

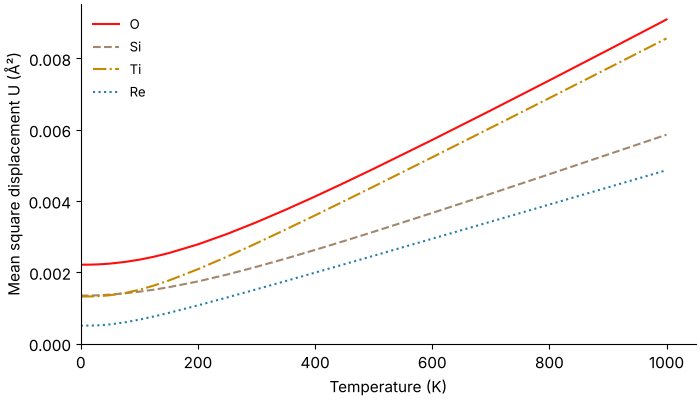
The harmonic mean square displacement along one direction in S1, averaged over directions and over each element's atoms. What remains at 0 K is zero-point motion.

### The strongest X-ray line, worked through

For 1 0 3, d = 3.0370 Å, so 2θ = 29.39° and sin θ/λ = 0.1646 per Å. Each element's sum is over its atoms in the calculated cell of 27, and holds their phases and thermal factors.

| Element | f (electrons) | Sum, real part | Imaginary part |
| --- | --- | --- | --- |
| O | 6.23 | 0.162 | 0.000 |
| Si | 10.41 | 1.981 | 0.000 |
| Ti | 17.15 | 0.994 | 0.000 |
| Re | 65.99 | 2.954 | 0.000 |

Adding f times each sum gives |F| = 233.6 electrons. The line's strength is |F|² times the number of equivalent reflections, 12, times the Lorentz and polarisation factor (1 + cos²2θ)/(sin²θ·cos θ) = 28.3. Neutrons have the same form without the factor 1 + cos²2θ.

### Lines

From 2θ = 3.1° to 70°, 36 distinct reflections reach 1% of the strongest for X-rays or for neutrons. Reflections that overlap are listed apart.

| h k l | d (Å) | 2θ (°) | Equivalents | X-ray F (electrons) | X-ray strength (strongest = 100) | Neutron F (fm) | Neutron strength (strongest = 100) |
| --- | --- | --- | --- | --- | --- | --- | --- |
| 0 0 1 | 13.9569 | 6.33 | 2 | 13.7 | 1.3 | 12.9 | 11.7 |
| 0 0 2 | 6.9784 | 12.67 | 2 | 25.0 | 1.1 | 13.5 | 3.2 |
| 0 0 3 | 4.6523 | 19.06 | 2 | 361.1 | 98.6 | 39.6 | 12.6 |
| 1 0 0 | 4.0092 | 22.15 | 6 | 157.1 | 41.0 | 15.6 | 4.4 |
| 1 0 1 | 3.8533 | 23.06 | 12 | 11.6 | 0.4 | 8.9 | 2.6 |
| 0 0 4 | 3.4892 | 25.51 | 2 | 58.9 | 1.4 | 7.8 | 0.3 |
| 1 0 2 | 3.4763 | 25.60 | 12 | 20.6 | 1.0 | 6.8 | 1.2 |
| 1 0 3 | 3.0370 | 29.39 | 12 | 233.6 | 100.0 | 32.9 | 22.6 |
| 1 0 4 | 2.6320 | 34.04 | 12 | 24.7 | 0.8 | 11.8 | 2.2 |
| 0 0 6 | 2.3261 | 38.68 | 2 | 296.9 | 14.8 | 40.6 | 3.4 |
| 1 1 0 | 2.3147 | 38.88 | 6 | 358.2 | 63.9 | 9.0 | 0.5 |
| 1 0 5 | 2.2908 | 39.30 | 12 | 21.0 | 0.4 | 10.2 | 1.3 |
| 2 −1 2 | 2.1970 | 41.05 | 6 | 22.8 | 0.2 | 15.4 | 1.3 |
| 1 1 3 | 2.0724 | 43.64 | 6 | 253.3 | 24.7 | 32.3 | 5.3 |
| 2 −1 3 | 2.0724 | 43.64 | 6 | 400.7 | 61.8 | 140.7 | 100.0 |
| 1 0 6 | 2.0120 | 45.02 | 12 | 143.3 | 14.7 | 27.9 | 7.5 |
| 2 0 0 | 2.0046 | 45.20 | 6 | 156.2 | 8.7 | 34.7 | 5.7 |
| 2 −1 4 | 1.9289 | 47.08 | 6 | 69.4 | 1.6 | 13.6 | 0.8 |
| 2 0 3 | 1.8410 | 49.47 | 12 | 200.4 | 23.3 | 30.2 | 7.4 |
| 1 0 7 | 1.7853 | 51.12 | 12 | 53.1 | 1.5 | 2.3 | 0.0 |
| 1 1 5 | 1.7818 | 51.23 | 6 | 66.6 | 1.2 | 6.7 | 0.2 |
| 2 −1 5 | 1.7818 | 51.23 | 6 | 71.5 | 1.4 | 13.1 | 0.7 |
| 2 0 4 | 1.7382 | 52.61 | 12 | 24.4 | 0.3 | 14.1 | 1.5 |
| 1 1 6 | 1.6408 | 56.00 | 6 | 388.7 | 33.0 | 119.9 | 47.9 |
| 2 −1 6 | 1.6408 | 56.00 | 6 | 366.5 | 29.4 | 87.9 | 25.7 |
| 0 0 9 | 1.5508 | 59.57 | 2 | 279.9 | 5.0 | 70.8 | 5.1 |
| 2 0 6 | 1.5185 | 60.96 | 12 | 118.6 | 5.1 | 10.1 | 0.6 |
| 2 1 0 | 1.5153 | 61.11 | 12 | 136.5 | 6.7 | 27.5 | 4.4 |
| 1 1 7 | 1.5107 | 61.32 | 6 | 103.7 | 1.9 | 47.2 | 6.5 |
| 2 −1 7 | 1.5107 | 61.32 | 6 | 85.7 | 1.3 | 19.1 | 1.1 |
| 1 0 9 | 1.4463 | 64.36 | 12 | 165.5 | 8.8 | 26.2 | 3.7 |
| 2 1 3 | 1.4408 | 64.64 | 12 | 192.3 | 11.7 | 48.2 | 12.5 |
| 3 −1 3 | 1.4408 | 64.64 | 12 | 171.4 | 9.3 | 13.7 | 1.0 |
| 0 0 10 | 1.3957 | 67.00 | 2 | 142.2 | 1.0 | 38.5 | 1.3 |
| 1 1 8 | 1.3932 | 67.13 | 6 | 78.2 | 0.9 | 38.6 | 3.8 |
| 2 1 4 | 1.3899 | 67.31 | 12 | 26.6 | 0.2 | 20.6 | 2.1 |

## Limits

Texture, absorption, anomalous scattering and diffuse scattering are left out. Each ordering is periodic, so lines that come only from its order would be weaker, broader or absent in a disordered sample. No separate long-range electric term is added to the phonons, so the splitting of longitudinal from transverse optical modes is missing at Γ and rough near it.
